# The vibrations of K2NaCa6Ta6Tl2CuO24

The nominal charges in K2NaCa6Ta6Tl2CuO24 are K +1, Na +1, Ca +2, Ta +5, Tl +1, Cu +1 and O -2. These are the harmonic vibrations of its low states, in a learned interatomic potential.

## S1, at 0.0 meV/atom

Harmonic phonons, in a supercell of 84 atoms: the mean frequency is 9.93 THz and the highest 24.69 THz.
This small supercell only interpolates most wave vectors, so imaginary modes in it are weak evidence of instability. They came out at q = (0, 0.5, 0.5), 2.19i THz (its cell is too large to follow).
On the mesh, 0.1% of the modes came out below 0.3i THz. Imaginary modes count as real in what follows.
The zero-point energy is 61.6 meV/atom. The vibrational free energy is 26.4 meV/atom at 300 K and -205.2 at 900 K, with entropies of 2.77 and 5.74 k per atom.

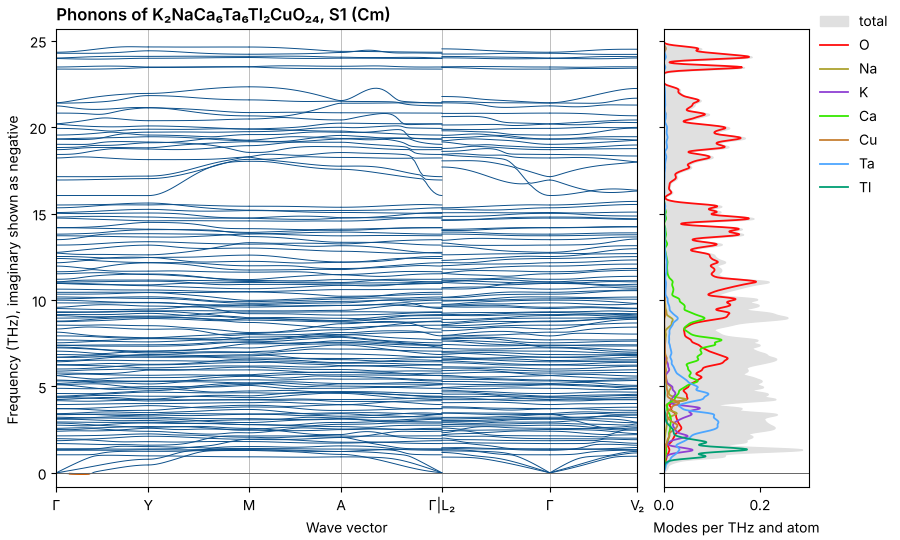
The phonon dispersion of S1, the lowest state, and its density of states by element, from finite displacements in a supercell of 672 atoms in the learned potential, with no splitting of longitudinal and transverse optical modes at Γ. No branch is imaginary by more than 0.1i THz. The search's smaller supercell had given 2.19i THz at q = (0, 0.5, 0.5), which this one doesn't bear out. The top tenth of the frequency range, which ends near 24.7 THz, is 96% O by kinetic energy, and the lowest 15% of the modes are 33% Ta and 31% Tl.

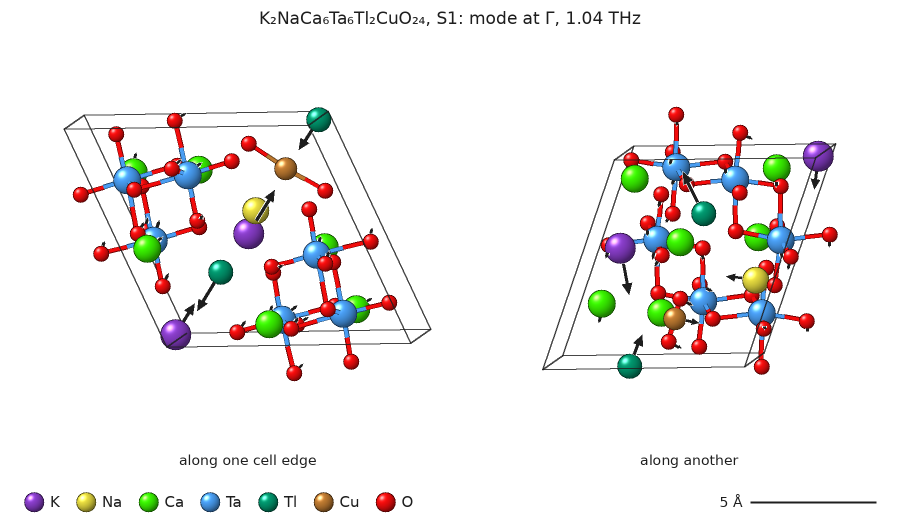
The lowest optical mode at Γ, in S1: 1.04 THz (35 cm⁻¹). By kinetic energy it is 73% Tl and 12% K. The arrows give the atoms' displacements, much enlarged and seen along two edges of the cell. Those under 15% of the largest are left out.

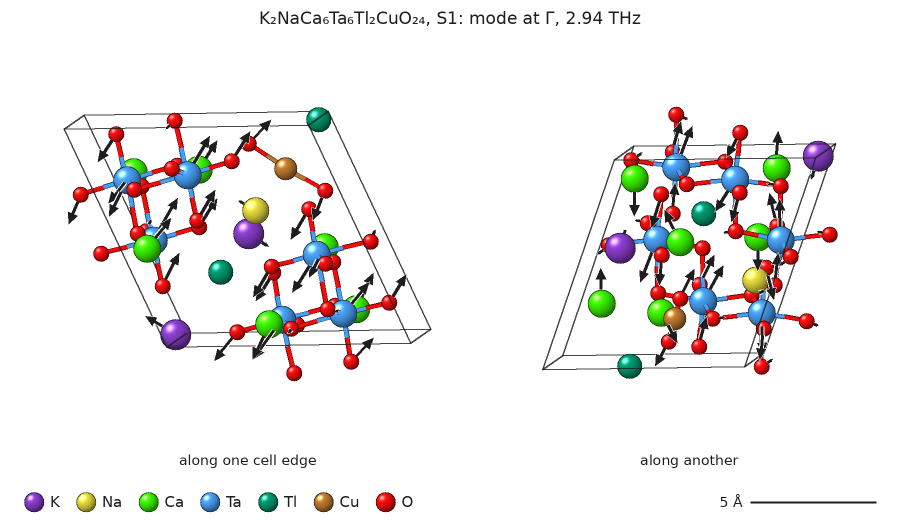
The mode at Γ in which Ta carries most of the motion, in S1: 2.94 THz (98 cm⁻¹). By kinetic energy it is 78% Ta and 10% O. The arrows give the atoms' displacements, much enlarged and seen along two edges of the cell. Those under 15% of the largest are left out.

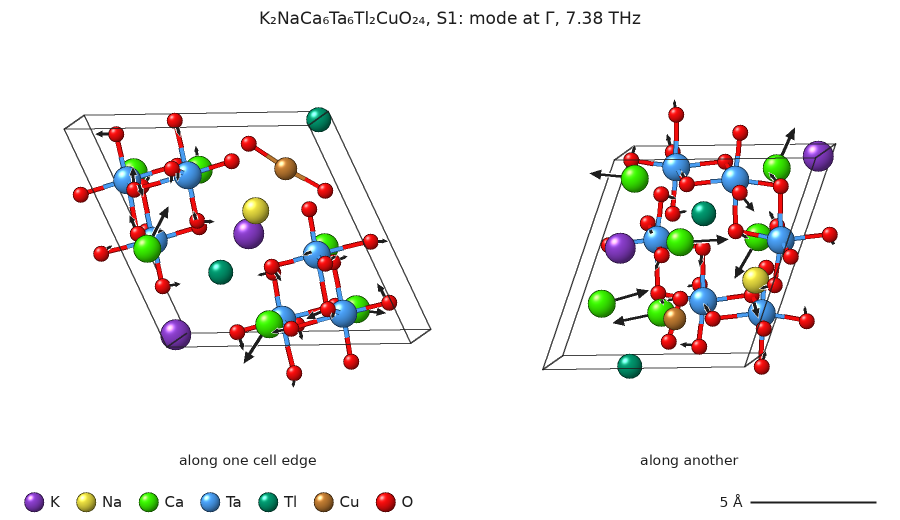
The mode at Γ in which Ca carries most of the motion, in S1: 7.38 THz (246 cm⁻¹). By kinetic energy it is 83% Ca and 13% O. The arrows give the atoms' displacements, much enlarged and seen along two edges of the cell. Those under 15% of the largest are left out.

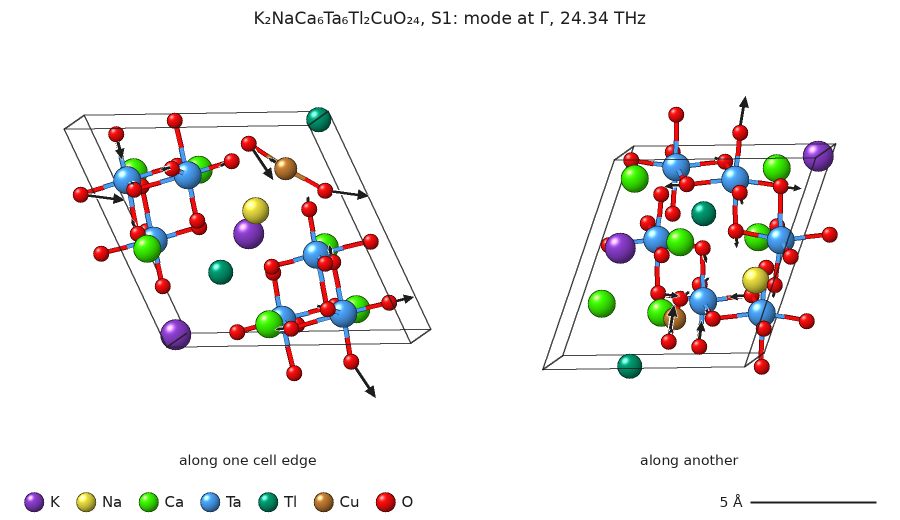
The highest mode at Γ, in S1: 24.34 THz (812 cm⁻¹). By kinetic energy it is 92% O. The arrows give the atoms' displacements, much enlarged and seen along two edges of the cell. Those under 15% of the largest are left out.

## S2, at +0.9 meV/atom

Harmonic phonons, in a supercell of 84 atoms: the mean frequency is 9.92 THz and the highest 24.68 THz.
This small supercell only interpolates most wave vectors, so imaginary modes in it are weak evidence of instability. They came out at q = (0, 0.5, 0.5), 2.23i THz (its cell is too large to follow).
On the mesh, 0.3% of the modes came out below 0.3i THz. Imaginary modes count as real in what follows.
The zero-point energy is 61.6 meV/atom. The vibrational free energy is 26.3 meV/atom at 300 K and -205.5 at 900 K, with entropies of 2.78 and 5.75 k per atom.

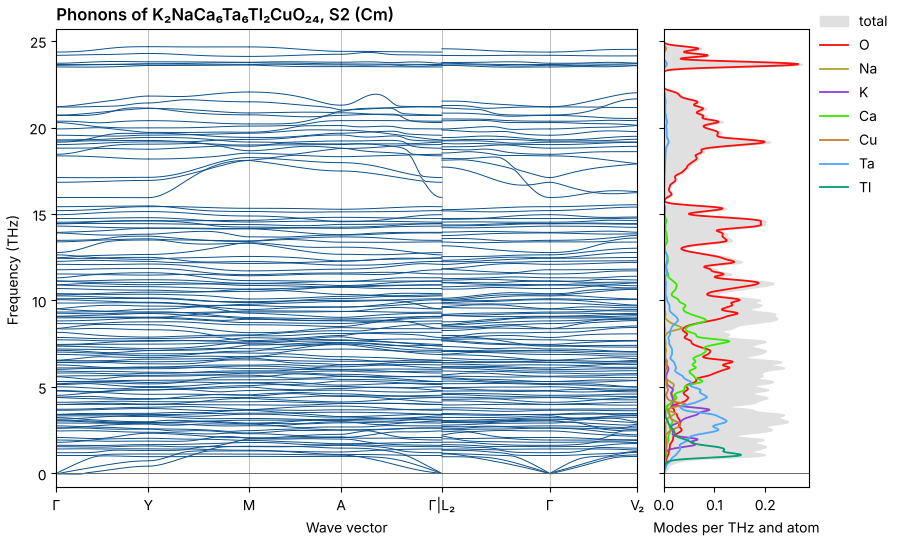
The phonon dispersion of S2, at +0.9 meV/atom, and its density of states by element, from finite displacements in a supercell of 672 atoms in the learned potential, with no splitting of longitudinal and transverse optical modes at Γ. No branch is imaginary by more than 0.1i THz. The search's smaller supercell had given 2.23i THz at q = (0, 0.5, 0.5), which this one doesn't bear out. The top tenth of the frequency range, which ends near 24.7 THz, is 96% O by kinetic energy, and the lowest 15% of the modes are 33% Ta and 31% Tl.

## S4, at +1.2 meV/atom

Harmonic phonons, in a supercell of 84 atoms: the mean frequency is 9.93 THz and the highest 24.66 THz.
This small supercell only interpolates most wave vectors, so imaginary modes in it are weak evidence of instability. They came out at q = (0, 0.5, 0.5), 1.37i THz (its cell is too large to follow).
On the mesh, 0.1% of the modes came out below 0.3i THz. Imaginary modes count as real in what follows.
The zero-point energy is 61.6 meV/atom. The vibrational free energy is 26.1 meV/atom at 300 K and -206.0 at 900 K, with entropies of 2.79 and 5.75 k per atom.

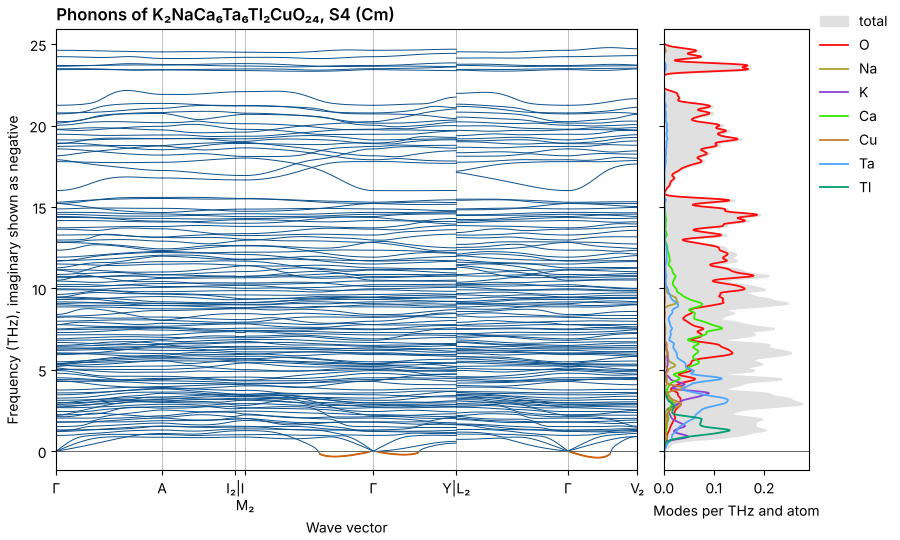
The phonon dispersion of S4, at +1.2 meV/atom, and its density of states by element, from finite displacements in a supercell of 672 atoms in the learned potential, with no splitting of longitudinal and transverse optical modes at Γ. A branch dips to 0.40i THz, but only where it is interpolated: at the wave vectors that the supercell holds, none is imaginary. The search's smaller supercell had given 1.37i THz at q = (0, 0.5, 0.5), which this one doesn't bear out. The top tenth of the frequency range, which ends near 24.9 THz, is 96% O by kinetic energy, and the lowest 15% of the modes are 31% Ta and 30% Tl.
